# Powder patterns and thermal motion: Ce2CuSi3S9F, polymorph F1

DFT here is VASP in r²SCAN+rVV10.

The nominal charges in Ce2CuSi3S9F are Ce +3, Cu +1, Si +4, S -2 and F -1.

The phonons here are calculated in the learned interatomic potential that was used for the structure search.

A powder pattern is how a laboratory would recognise the phase. The lines' places follow from the cell by Bragg's law, λ = 2d sin θ, and their strengths from the structure factor F = Σ f·exp(−2π² g·U·g)·exp(2πi g·r), summed over the atoms. Here g is the reciprocal vector of length 1/d, r an atom's place, U its tensor of mean square displacements, and f its scattering strength. For X-rays f starts at the atomic number and falls with sin θ/λ, and for neutrons it's a fixed length, which doesn't grow with the atomic number. Both come from standard tables for neutral, natural atoms. The wavelength is set to λ = 1.5406 Å (copper Kα₁) throughout.

Polymorph F1's values are those of ordering F1-1 (P2_1, 32 atoms) alone. It stands for 100% of the weight at 300 K, which is its own and that of any other orderings that weren't calculated and are assigned to it. It is periodic, so disorder among the sites isn't included.

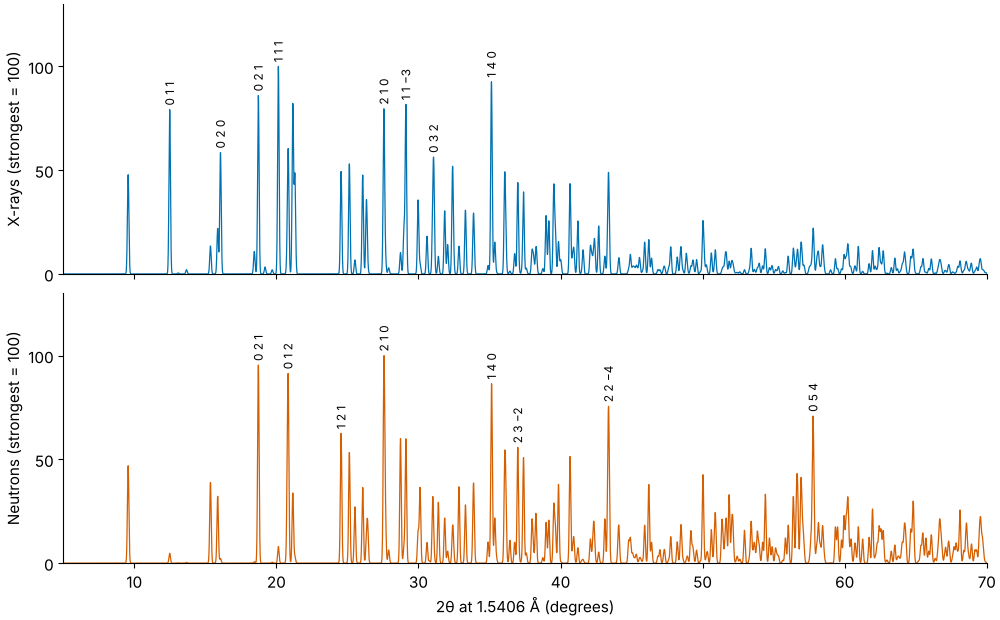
The calculated powder pattern of F1, for X-rays (top) and neutrons (bottom). Lines are given a full width of 0.12°, and some strong peaks are labelled, in the conventional cell of F1, by the reflection that adds the most at their top.

## Polymorph F1

DFT's static cell, in P2_1, has a = 7.076, b = 10.992 and c = 9.622 Å, with α = 90.0°, β = 107.9° and γ = 90.0°. The thermal strain comes from the learned potential's phonons in twelve strained cells. To first order it is the elastic compliance times Σ E·γ/V, where E is a mode's energy with its zero-point part, γ its Grüneisen tensor and V the volume. At 300 K that gives 0.27%, 0.29% and 0.74% along a, b and c. The cell then has a = 7.096, b = 11.024 and c = 9.693 Å, with α = 90.0°, β = 107.6° and γ = 90.0°, which is 1.4% larger in volume. The fractional coordinates are left as DFT's.

### Thermal motion

An atom of mass m has U = Σ E·e·e*/(m·ω²), averaged over the mesh's wave vectors and summed over the branches, where E is a mode's energy with its zero-point part and e the atom's part of its eigenvector. These come from the learned potential's harmonic phonons, on a mesh of 10×8×6. A finite mesh misses a little of the longest waves' motion. At 300 K the distinct sites have the following, in Å², with B = 8π²U for the mean.

| Element and Wyckoff letter | x | y | z | Least U | Middle | Greatest | Mean U | B |
| --- | --- | --- | --- | --- | --- | --- | --- | --- |
| F a | 0.2295 | 0.4983 | 0.1085 | 0.0134 | 0.0208 | 0.0508 | 0.0283 | 2.24 |
| Si a | 0.0966 | 0.3090 | 0.7063 | 0.0096 | 0.0103 | 0.0111 | 0.0103 | 0.82 |
| Si a | 0.6044 | 0.7002 | 0.7215 | 0.0088 | 0.0108 | 0.0116 | 0.0104 | 0.82 |
| Si a | 0.9544 | 0.9093 | 0.9506 | 0.0099 | 0.0114 | 0.0155 | 0.0123 | 0.97 |
| S a | 0.1178 | 0.2214 | 0.0993 | 0.0094 | 0.0122 | 0.0148 | 0.0122 | 0.96 |
| S a | 0.0380 | 0.9434 | 0.1824 | 0.0098 | 0.0102 | 0.0205 | 0.0135 | 1.07 |
| S a | 0.5507 | 0.0695 | 0.1943 | 0.0088 | 0.0132 | 0.0144 | 0.0121 | 0.96 |
| S a | 0.6181 | 0.7571 | 0.1638 | 0.0092 | 0.0114 | 0.0256 | 0.0154 | 1.22 |
| S a | 0.6728 | 0.6260 | 0.5408 | 0.0107 | 0.0124 | 0.0155 | 0.0129 | 1.02 |
| S a | 0.8702 | 0.1805 | 0.6343 | 0.0098 | 0.0136 | 0.0170 | 0.0135 | 1.06 |
| S a | 0.8841 | 0.9125 | 0.4749 | 0.0092 | 0.0119 | 0.0207 | 0.0139 | 1.10 |
| S a | 0.4504 | 0.8627 | 0.6674 | 0.0104 | 0.0123 | 0.0149 | 0.0126 | 0.99 |
| S a | 0.1836 | 0.9280 | 0.8648 | 0.0108 | 0.0139 | 0.0667 | 0.0305 | 2.41 |
| Cu a | 0.6395 | 0.5903 | 0.0430 | 0.0131 | 0.0226 | 0.0444 | 0.0267 | 2.11 |
| Ce a | 0.0952 | 0.7157 | 0.6618 | 0.0083 | 0.0117 | 0.0265 | 0.0155 | 1.22 |
| Ce a | 0.5456 | 0.3570 | 0.6264 | 0.0092 | 0.0117 | 0.0142 | 0.0117 | 0.92 |

| T (K) | Mean U of F | Mean U of Si | Mean U of S | Mean U of Cu | Mean U of Ce |
| --- | --- | --- | --- | --- | --- |
| 0 | 0.0056 | 0.0025 | 0.0031 | 0.0035 | 0.0016 |
| 100 | 0.0109 | 0.0045 | 0.0060 | 0.0094 | 0.0048 |
| 200 | 0.0194 | 0.0077 | 0.0104 | 0.0180 | 0.0091 |
| 300 | 0.0283 | 0.0110 | 0.0152 | 0.0267 | 0.0136 |
| 400 | 0.0374 | 0.0144 | 0.0200 | 0.0355 | 0.0180 |
| 600 | 0.0557 | 0.0213 | 0.0297 | 0.0530 | 0.0270 |
| 900 | 0.0832 | 0.0318 | 0.0444 | 0.0795 | 0.0405 |

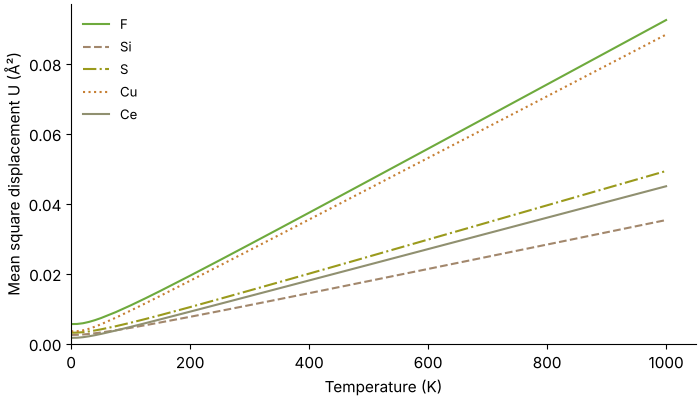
The harmonic mean square displacement along one direction in F1, averaged over directions and over each element's atoms. What remains at 0 K is zero-point motion.

### The strongest X-ray line, worked through

For 1 1 1, d = 4.4054 Å, so 2θ = 20.14° and sin θ/λ = 0.1135 per Å. Each element's sum is over its atoms in the calculated cell of 32, and holds their phases and thermal factors.

| Element | f (electrons) | Sum, real part | Imaginary part |
| --- | --- | --- | --- |
| F | 8.12 | 0.014 | 1.673 |
| Si | 11.75 | −2.820 | 0.799 |
| S | 13.75 | −1.184 | −1.582 |
| Cu | 26.65 | 0.957 | −1.500 |
| Ce | 52.08 | 3.291 | 0.663 |

Adding f times each sum gives |F| = 147.7 electrons. The line's strength is |F|² times the number of equivalent reflections, 4, times the Lorentz and polarisation factor (1 + cos²2θ)/(sin²θ·cos θ) = 62.5. Neutrons have the same form without the factor 1 + cos²2θ.

### Lines

From 2θ = 3.1° to 70°, 318 distinct reflections reach 1% of the strongest for X-rays or for neutrons. These are the 150 strongest. Reflections that overlap are listed apart.

| h k l | d (Å) | 2θ (°) | Equivalents | X-ray F (electrons) | X-ray strength (strongest = 100) | Neutron F (fm) | Neutron strength (strongest = 100) |
| --- | --- | --- | --- | --- | --- | --- | --- |
| 0 0 1 | 9.2366 | 9.57 | 2 | 67.7 | 47.9 | 13.7 | 49.2 |
| 0 1 1 | 7.0801 | 12.49 | 4 | 80.7 | 79.2 | 4.0 | 5.0 |
| 1 1 0 | 5.7640 | 15.36 | 4 | 41.0 | 13.5 | 14.1 | 40.7 |
| 1 1 −1 | 5.5801 | 15.87 | 4 | 54.1 | 21.9 | 13.2 | 33.7 |
| 0 2 0 | 5.5122 | 16.07 | 2 | 126.6 | 58.5 | 5.0 | 2.4 |
| 1 0 1 | 4.8058 | 18.45 | 2 | 62.8 | 10.8 | 3.2 | 0.7 |
| 0 2 1 | 4.7334 | 18.73 | 4 | 127.1 | 86.0 | 26.8 | 100.0 |
| 1 1 1 | 4.4054 | 20.14 | 4 | 147.7 | 100.0 | 8.3 | 8.4 |
| 1 2 0 | 4.2724 | 20.77 | 4 | 53.5 | 12.3 | 17.6 | 35.0 |
| 0 1 2 | 4.2596 | 20.84 | 4 | 112.6 | 54.2 | 26.1 | 76.7 |
| 1 2 −1 | 4.1959 | 21.16 | 4 | 140.2 | 81.4 | 18.0 | 35.4 |
| 1 1 −2 | 4.1676 | 21.30 | 4 | 107.5 | 47.2 | 5.5 | 3.3 |
| 1 2 1 | 3.6224 | 24.56 | 4 | 127.5 | 49.4 | 28.2 | 65.5 |
| 2 0 −1 | 3.5401 | 25.14 | 2 | 141.3 | 28.8 | 14.6 | 8.4 |
| 0 2 2 | 3.5400 | 25.14 | 4 | 91.5 | 24.2 | 24.6 | 47.5 |
| 1 2 −2 | 3.4867 | 25.53 | 4 | 49.3 | 6.8 | 19.3 | 28.4 |
| 0 3 1 | 3.4145 | 26.08 | 4 | 133.5 | 47.7 | 22.8 | 38.2 |
| 2 0 0 | 3.3809 | 26.34 | 2 | 163.3 | 34.9 | 18.6 | 12.4 |
| 2 1 −1 | 3.3706 | 26.42 | 4 | 35.7 | 3.3 | 15.9 | 18.0 |
| 2 0 −2 | 3.2351 | 27.55 | 2 | 138.4 | 22.8 | 22.5 | 16.7 |
| 2 1 0 | 3.2323 | 27.57 | 4 | 153.1 | 55.7 | 34.2 | 77.2 |
| 1 3 0 | 3.2288 | 27.60 | 4 | 33.2 | 2.6 | 13.1 | 11.3 |
| 1 1 2 | 3.2209 | 27.67 | 4 | 56.0 | 7.4 | 18.1 | 21.4 |
| 2 1 −2 | 3.1042 | 28.74 | 4 | 68.8 | 10.3 | 32.1 | 62.8 |
| 0 0 3 | 3.0789 | 28.98 | 2 | 139.2 | 20.7 | 15.8 | 7.5 |
| 1 1 −3 | 3.0646 | 29.12 | 4 | 195.8 | 81.2 | 32.5 | 62.6 |
| 2 2 −1 | 2.9787 | 29.97 | 4 | 133.7 | 35.5 | 16.6 | 15.6 |
| 0 1 3 | 2.9654 | 30.11 | 4 | 48.2 | 4.6 | 26.0 | 37.8 |
| 1 3 1 | 2.9192 | 30.60 | 4 | 97.7 | 18.2 | 13.9 | 10.4 |
| 2 2 0 | 2.8820 | 31.00 | 4 | 119.6 | 26.4 | 24.5 | 31.6 |
| 0 3 2 | 2.8755 | 31.08 | 4 | 141.3 | 36.7 | 9.1 | 4.4 |
| 1 2 2 | 2.8739 | 31.09 | 4 | 67.8 | 8.5 | 4.6 | 1.1 |
| 1 3 −2 | 2.8467 | 31.40 | 4 | 68.7 | 8.5 | 24.4 | 30.7 |
| 2 1 1 | 2.8078 | 31.85 | 4 | 132.0 | 30.4 | 21.3 | 22.8 |
| 2 2 −2 | 2.7901 | 32.05 | 4 | 90.6 | 14.1 | 11.1 | 6.1 |
| 1 2 −3 | 2.7612 | 32.40 | 4 | 167.8 | 47.4 | 17.8 | 15.4 |
| 0 4 0 | 2.7561 | 32.46 | 2 | 102.8 | 8.9 | 17.0 | 7.0 |
| 2 0 −3 | 2.7242 | 32.85 | 2 | 128.0 | 13.4 | 40.3 | 38.5 |
| 0 2 3 | 2.6880 | 33.31 | 4 | 139.3 | 30.7 | 25.2 | 29.4 |
| 2 1 −3 | 2.6447 | 33.87 | 4 | 125.8 | 24.2 | 27.6 | 34.1 |
| 0 4 1 | 2.6410 | 33.92 | 4 | 70.1 | 7.5 | 14.5 | 9.4 |
| 2 2 1 | 2.5689 | 34.90 | 4 | 53.5 | 4.1 | 15.9 | 10.7 |
| 1 4 0 | 2.5522 | 35.13 | 4 | 244.1 | 84.0 | 39.0 | 63.7 |
| 2 3 −1 | 2.5495 | 35.17 | 4 | 89.3 | 11.2 | 28.0 | 32.8 |
| 1 4 −1 | 2.5356 | 35.37 | 4 | 104.9 | 15.3 | 23.4 | 22.5 |
| 2 3 0 | 2.4881 | 36.07 | 4 | 183.5 | 44.8 | 33.8 | 45.4 |
| 1 3 2 | 2.4828 | 36.15 | 4 | 99.4 | 13.1 | 27.2 | 29.3 |
| 1 1 3 | 2.4640 | 36.43 | 4 | 32.4 | 1.4 | 17.2 | 11.5 |
| 2 2 −3 | 2.4422 | 36.77 | 4 | 87.7 | 9.8 | 16.5 | 10.5 |
| 2 3 −2 | 2.4282 | 36.99 | 4 | 186.8 | 44.0 | 39.1 | 58.3 |
| 2 0 2 | 2.4029 | 37.39 | 2 | 252.7 | 39.3 | 53.3 | 53.1 |
| 0 4 2 | 2.3667 | 37.99 | 4 | 87.9 | 9.2 | 21.8 | 17.2 |
| 1 4 −2 | 2.3505 | 38.26 | 4 | 77.5 | 7.0 | 25.8 | 23.8 |
| 0 0 4 | 2.3092 | 38.97 | 2 | 148.9 | 12.4 | 17.9 | 5.6 |
| 3 1 −1 | 2.3083 | 38.99 | 4 | 119.3 | 16.0 | 20.9 | 15.2 |
| 1 2 3 | 2.2979 | 39.17 | 4 | 151.9 | 25.6 | 25.1 | 21.7 |
| 2 3 1 | 2.2782 | 39.52 | 4 | 195.2 | 41.5 | 29.1 | 28.6 |
| 3 1 −2 | 2.2720 | 39.64 | 4 | 135.5 | 19.8 | 22.7 | 17.4 |
| 0 1 4 | 2.2601 | 39.85 | 4 | 120.2 | 15.4 | 34.6 | 39.8 |
| 1 2 −4 | 2.2167 | 40.67 | 4 | 206.4 | 43.5 | 41.0 | 53.8 |
| 2 2 2 | 2.2027 | 40.94 | 4 | 102.3 | 10.5 | 17.9 | 10.2 |
| 2 3 −3 | 2.1885 | 41.22 | 4 | 160.6 | 25.6 | 15.8 | 7.8 |
| 3 2 −1 | 2.1700 | 41.58 | 4 | 108.8 | 11.5 | 7.3 | 1.7 |
| 0 5 1 | 2.1446 | 42.10 | 4 | 115.5 | 12.6 | 19.9 | 12.0 |
| 1 4 2 | 2.1329 | 42.34 | 4 | 93.4 | 8.1 | 23.0 | 15.8 |
| 0 2 4 | 2.1298 | 42.41 | 4 | 114.2 | 12.1 | 13.4 | 5.3 |
| 3 1 −3 | 2.1166 | 42.68 | 4 | 158.9 | 23.1 | 13.8 | 5.6 |
| 1 5 0 | 2.0962 | 43.12 | 4 | 94.3 | 8.0 | 27.2 | 21.4 |
| 3 2 0 | 2.0863 | 43.34 | 4 | 99.8 | 8.8 | 20.1 | 11.5 |
| 1 4 −3 | 2.0856 | 43.35 | 4 | 127.7 | 14.4 | 26.6 | 20.3 |
| 2 2 −4 | 2.0838 | 43.39 | 4 | 144.6 | 18.5 | 35.2 | 35.4 |
| 1 3 3 | 2.0827 | 43.41 | 4 | 123.7 | 13.5 | 26.0 | 19.3 |
| 0 4 3 | 2.0535 | 44.06 | 4 | 45.0 | 1.7 | 19.1 | 10.1 |
| 3 0 1 | 2.0512 | 44.11 | 2 | 126.0 | 6.8 | 29.2 | 11.9 |
| 1 3 −4 | 2.0218 | 44.79 | 4 | 50.8 | 2.1 | 20.0 | 10.9 |
| 3 1 1 | 2.0166 | 44.91 | 4 | 106.4 | 9.3 | 21.3 | 12.2 |
| 0 5 2 | 1.9897 | 45.55 | 4 | 99.2 | 7.8 | 9.2 | 2.2 |
| 1 1 4 | 1.9747 | 45.92 | 4 | 140.2 | 15.3 | 27.1 | 19.1 |
| 2 1 3 | 1.9633 | 46.20 | 4 | 102.6 | 8.1 | 17.5 | 7.8 |
| 3 3 −2 | 1.9629 | 46.21 | 4 | 105.8 | 8.6 | 35.3 | 31.9 |
| 0 3 4 | 1.9552 | 46.40 | 4 | 100.1 | 7.6 | 20.3 | 10.5 |
| 3 1 −4 | 1.9030 | 47.76 | 4 | 135.2 | 13.0 | 23.5 | 13.3 |
| 1 2 4 | 1.8860 | 48.21 | 4 | 108.4 | 8.2 | 21.2 | 10.7 |
| 2 2 3 | 1.8761 | 48.48 | 4 | 119.5 | 9.8 | 27.0 | 17.3 |
| 1 4 3 | 1.8630 | 48.85 | 4 | 118.1 | 9.4 | 6.2 | 0.9 |
| 2 1 −5 | 1.8516 | 49.17 | 4 | 74.5 | 3.7 | 26.4 | 16.1 |
| 2 5 −2 | 1.8220 | 50.02 | 4 | 185.7 | 22.1 | 42.6 | 40.7 |
| 0 6 1 | 1.8021 | 50.61 | 4 | 127.4 | 10.1 | 27.7 | 16.9 |
| 3 4 −1 | 1.7929 | 50.89 | 4 | 120.5 | 8.9 | 31.0 | 20.9 |
| 2 2 −5 | 1.7779 | 51.35 | 4 | 39.6 | 0.9 | 28.7 | 17.7 |
| 3 4 −2 | 1.7757 | 51.42 | 4 | 62.9 | 2.4 | 20.1 | 8.7 |
| 1 6 −1 | 1.7675 | 51.67 | 4 | 111.2 | 7.4 | 29.0 | 17.8 |
| 1 3 4 | 1.7615 | 51.86 | 4 | 99.0 | 5.8 | 40.4 | 34.4 |
| 2 5 1 | 1.7560 | 52.04 | 4 | 93.8 | 5.1 | 27.4 | 15.8 |
| 2 3 3 | 1.7534 | 52.12 | 4 | 75.9 | 3.4 | 28.8 | 17.4 |
| 3 2 2 | 1.7281 | 52.94 | 4 | 60.6 | 2.1 | 28.5 | 16.6 |
| 1 3 −5 | 1.7139 | 53.42 | 4 | 79.1 | 3.4 | 21.7 | 9.5 |
| 2 5 −3 | 1.7139 | 53.42 | 4 | 126.1 | 8.8 | 23.3 | 10.9 |
| 0 6 2 | 1.7072 | 53.64 | 4 | 62.4 | 2.1 | 21.7 | 9.4 |
| 1 6 −2 | 1.7011 | 53.85 | 4 | 70.0 | 2.7 | 27.4 | 14.9 |
| 4 0 0 | 1.6905 | 54.22 | 2 | 120.3 | 3.9 | 32.8 | 10.5 |
| 4 2 −2 | 1.6853 | 54.40 | 4 | 131.3 | 9.1 | 32.3 | 20.4 |
| 3 1 −5 | 1.6843 | 54.43 | 4 | 78.7 | 3.3 | 29.1 | 16.6 |
| 4 2 −1 | 1.6766 | 54.70 | 4 | 76.0 | 3.0 | 25.6 | 12.7 |
| 3 4 1 | 1.6455 | 55.83 | 4 | 36.6 | 0.7 | 26.0 | 12.7 |
| 1 1 5 | 1.6403 | 56.02 | 4 | 115.8 | 6.6 | 22.5 | 9.4 |
| 4 2 −3 | 1.6398 | 56.04 | 4 | 64.4 | 2.1 | 23.3 | 10.1 |
| 2 6 −1 | 1.6308 | 56.37 | 4 | 126.5 | 7.8 | 28.2 | 14.7 |
| 1 5 −4 | 1.6302 | 56.40 | 4 | 89.2 | 3.9 | 26.6 | 13.1 |
| 2 5 2 | 1.6246 | 56.61 | 4 | 98.8 | 4.7 | 41.2 | 31.1 |
| 1 4 4 | 1.6225 | 56.69 | 4 | 146.0 | 10.3 | 40.9 | 30.7 |
| 4 0 −4 | 1.6176 | 56.88 | 2 | 93.8 | 2.1 | 32.1 | 9.4 |
| 4 2 0 | 1.6162 | 56.93 | 4 | 140.8 | 9.4 | 40.9 | 30.4 |
| 1 6 2 | 1.6130 | 57.05 | 4 | 12.7 | 0.1 | 24.2 | 10.7 |
| 2 6 −2 | 1.5977 | 57.65 | 4 | 85.4 | 3.4 | 22.0 | 8.7 |
| 2 0 −6 | 1.5952 | 57.75 | 2 | 120.5 | 3.4 | 53.3 | 25.3 |
| 0 5 4 | 1.5947 | 57.77 | 4 | 152.4 | 10.7 | 44.7 | 35.5 |
| 1 1 −6 | 1.5935 | 57.82 | 4 | 140.9 | 9.1 | 31.8 | 17.9 |
| 1 4 −5 | 1.5851 | 58.15 | 4 | 114.1 | 5.9 | 31.2 | 17.1 |
| 3 4 −4 | 1.5820 | 58.28 | 4 | 77.2 | 2.7 | 21.7 | 8.3 |
| 0 6 3 | 1.5778 | 58.45 | 4 | 154.0 | 10.7 | 28.0 | 13.7 |
| 4 3 −3 | 1.5560 | 59.35 | 4 | 129.8 | 7.3 | 32.6 | 18.1 |
| 0 7 1 | 1.5525 | 59.49 | 4 | 62.2 | 1.7 | 26.3 | 11.7 |
| 1 2 −6 | 1.5458 | 59.78 | 4 | 69.3 | 2.0 | 25.2 | 10.7 |
| 3 5 −3 | 1.5418 | 59.95 | 4 | 144.6 | 8.9 | 37.3 | 23.3 |
| 3 2 3 | 1.5383 | 60.10 | 4 | 113.9 | 5.5 | 34.2 | 19.5 |
| 4 3 0 | 1.5358 | 60.21 | 4 | 167.4 | 11.8 | 39.9 | 26.6 |
| 1 7 −1 | 1.5302 | 60.45 | 4 | 40.3 | 0.7 | 25.7 | 10.9 |
| 3 4 2 | 1.5186 | 60.96 | 4 | 161.0 | 10.6 | 31.1 | 15.9 |
| 1 3 5 | 1.5119 | 61.26 | 4 | 56.0 | 1.3 | 27.4 | 12.2 |
| 3 5 1 | 1.5018 | 61.72 | 4 | 110.9 | 4.9 | 28.0 | 12.7 |
| 1 7 1 | 1.4966 | 61.96 | 4 | 168.7 | 11.2 | 41.3 | 27.3 |
| 4 4 −2 | 1.4893 | 62.29 | 4 | 66.2 | 1.7 | 22.9 | 8.3 |
| 1 5 4 | 1.4842 | 62.53 | 4 | 83.3 | 2.7 | 23.2 | 8.5 |
| 4 4 −1 | 1.4833 | 62.57 | 4 | 69.3 | 1.9 | 22.8 | 8.2 |
| 4 3 −4 | 1.4805 | 62.71 | 4 | 161.7 | 10.0 | 31.2 | 15.3 |
| 3 4 −5 | 1.4495 | 64.20 | 4 | 153.5 | 8.6 | 28.3 | 12.2 |
| 3 2 −6 | 1.4479 | 64.28 | 4 | 100.9 | 3.7 | 27.5 | 11.5 |
| 0 6 4 | 1.4378 | 64.79 | 4 | 118.7 | 5.0 | 24.1 | 8.7 |
| 2 4 4 | 1.4369 | 64.83 | 4 | 143.6 | 7.4 | 39.6 | 23.5 |
| 1 7 2 | 1.4266 | 65.36 | 4 | 96.8 | 3.3 | 23.4 | 8.1 |
| 3 6 0 | 1.4241 | 65.49 | 4 | 108.0 | 4.1 | 28.8 | 12.3 |
| 0 3 6 | 1.4199 | 65.71 | 4 | 47.3 | 0.8 | 27.2 | 10.9 |
| 3 1 4 | 1.4016 | 66.68 | 4 | 104.5 | 3.7 | 31.4 | 14.2 |
| 4 5 −1 | 1.3755 | 68.11 | 4 | 122.5 | 4.8 | 37.8 | 20.0 |
| 1 2 6 | 1.3672 | 68.58 | 4 | 106.6 | 3.6 | 32.8 | 14.9 |
| 5 2 −3 | 1.3613 | 68.92 | 4 | 106.9 | 3.6 | 25.5 | 8.9 |
| 4 1 −6 | 1.3518 | 69.47 | 4 | 81.2 | 2.0 | 28.9 | 11.4 |
| 1 8 0 | 1.3503 | 69.57 | 4 | 99.9 | 3.1 | 30.4 | 12.5 |
| 3 5 −5 | 1.3484 | 69.68 | 4 | 47.1 | 0.7 | 25.3 | 8.7 |

## Limits

As a test, six supercells were drawn from the harmonic phonons' own distribution of displacements, with zero-point motion. This is the rms force that the harmonic constants miss in them, as a share of the whole, at the first of 100, 300 and 600 K where it passes 40%. The test's supercell is smaller than the phonons', and has harmonic constants of its own. A large share need not shift an element's mean frequency much.

| T (K) | All atoms of F1 | F | Si | S | Cu | Ce |
| --- | --- | --- | --- | --- | --- | --- |
| 300 | 26% | 40% | 23% | 23% | 44% | 26% |

Texture, absorption, anomalous scattering and diffuse scattering are left out. Each ordering is periodic, so lines that come only from its order would be weaker, broader or absent in a disordered sample. The neutron pattern is the nuclei's alone, with no magnetic lines. For Cu in F1 44% of the rms force isn't harmonic at 300 K, so that element's motion is rough from there. No separate long-range electric term is added to the phonons, so the splitting of longitudinal from transverse optical modes is missing at Γ and rough near it.
